# Thermal conductivity of the lattice: Li20Zr2Ti, polymorph F1

The DFT runs are in VASP (r²SCAN+rVV10).

Li20Zr2Ti is treated as an alloy, with no charges.

The phonons here are calculated in the learned interatomic potential that was used for the structure search.

Phonons carry heat in two ways. Each mode travels as a particle until it is scattered, which gives κ = Σ c·v·v·τ/V from its heat capacity c, group velocity v and lifetime τ. Where branches lie closer together than their widths, heat also passes between them like a wave. That second part, the coherence, comes from the terms of the Green–Kubo formula that join two different branches at one wave vector, each weighted by a Lorentzian of their difference in frequency with the sum of their widths. It is negligible in simple crystals, but its share grows with temperature, and it can dominate in large or soft cells. Both need the modes' widths, and so the cubic part of the energy.

Polymorph F1's values are those of ordering F1-1 (P1, 23 atoms) alone. It stands for 100% of the weight at 300 K, which is its own and that of any other orderings that weren't calculated and are assigned to it. It is periodic, so disorder among the sites isn't included.

## Polymorph F1

The structure (23 atoms in the primitive cell) is at rest in the potential, and its harmonic constants come from a supercell of 2921 atoms.

### How anharmonic it is

Six supercells were drawn at each temperature from the harmonic phonons' own distribution of displacements, with zero-point motion and without modes under 0.3 THz. The measure is the rms of the force that the harmonic constants miss, over the rms of the whole force. The test's supercell is smaller than the phonons', and has harmonic constants of its own. Perturbation theory is taken here to be rough where that passes 0.4.

| T (K) | All atoms | Li | Ti | Zr |
| --- | --- | --- | --- | --- |
| 100 | 0.187 | 0.215 | 0.130 | 0.124 |
| 300 | 0.277 | 0.318 | 0.196 | 0.191 |
| 600 | 0.385 | 0.438 | 0.274 | 0.269 |

### Third-order force constants

Each atom of the primitive cell was moved by ±0.03 Å along each axis, together with each atom within 6.39 Å of it, in a supercell of 460 atoms. That took 45,540 supercells. From the force F on a third atom, Φ = −[F(+,+) − F(+,−) − F(−,+) + F(−,−)]/(4h²), where h is the step. The constants were kept for the 35,075 ordered sets of three atoms, the first in the primitive cell, that all lie within that range of one another. They should not depend on the order of the three, and averaging over the orders changed them by 3.44%. They should also sum to zero over any one atom, since moving the whole crystal costs nothing. The cut-off breaks that rule slightly, and restoring it changed them by 2.25%.

### Widths

A mode decays into two others, or merges with one, at a rate given by the golden rule, and its width is that rate over 2π. The sum runs over a mesh of 324 wave vectors, of which 100 are distinct, with tetrahedra for the conservation of energy. Natural isotopes add a width that doesn't depend on temperature. Widths here are full widths in THz, and a lifetime is τ = 1/(2π × width). These are the optical modes at Γ. The rule fails for a mode that is wider than its frequency, and overstates the isotopes' width in a flat branch.

| Mode | THz | Width at 100 K | 300 K | 600 K | From isotopes | Lifetime at 300 K (ps) |
| --- | --- | --- | --- | --- | --- | --- |
| 4 | 0.57 | 0.0026 | 0.0123 | 0.0259 | 0.0000 | 12.9 |
| 5 | 0.58 | 0.0027 | 0.0126 | 0.0266 | 0.0000 | 12.6 |
| 6 | 0.69 | 0.0033 | 0.0125 | 0.0256 | 0.0000 | 12.7 |
| 7 | 0.95 | 0.0058 | 0.0266 | 0.0559 | 0.0000 | 5.98 |
| 8 | 0.96 | 0.0046 | 0.0209 | 0.0439 | 0.0000 | 7.61 |
| 9 | 1.15 | 0.0057 | 0.0224 | 0.0462 | 0.0000 | 7.10 |
| 10 | 1.49 | 0.0096 | 0.0470 | 0.0996 | 0.0001 | 3.38 |
| 11 | 1.50 | 0.0104 | 0.0500 | 0.1059 | 0.0001 | 3.18 |
| 12 | 1.80 | 0.0079 | 0.0331 | 0.0688 | 0.0002 | 4.78 |
| 13 | 1.90 | 0.0135 | 0.0672 | 0.1424 | 0.0001 | 2.36 |
| 14 | 1.91 | 0.0116 | 0.0580 | 0.1230 | 0.0002 | 2.74 |
| 15 | 2.32 | 0.0089 | 0.0382 | 0.0797 | 0.0004 | 4.12 |
| 16 | 2.47 | 0.0228 | 0.1169 | 0.2485 | 0.0005 | 1.36 |
| 17 | 2.47 | 0.0175 | 0.0896 | 0.1906 | 0.0005 | 1.77 |
| 18 | 2.59 | 0.0119 | 0.0576 | 0.1217 | 0.0007 | 2.73 |
| 19 | 2.60 | 0.0164 | 0.0809 | 0.1709 | 0.0007 | 1.95 |
| 20 | 2.98 | 0.0131 | 0.0554 | 0.1154 | 0.0011 | 2.82 |
| 21 | 3.08 | 0.0243 | 0.1230 | 0.2613 | 0.0011 | 1.28 |
| 22 | 3.09 | 0.0230 | 0.1165 | 0.2475 | 0.0011 | 1.35 |
| 23 | 3.38 | 0.0115 | 0.0466 | 0.0965 | 0.0017 | 3.30 |
| 24 | 3.44 | 0.0371 | 0.1952 | 0.4164 | 0.0020 | 0.807 |
| 25 | 3.45 | 0.0329 | 0.1702 | 0.3626 | 0.0021 | 0.924 |
| 26 | 3.77 | 0.0174 | 0.0706 | 0.1463 | 0.0026 | 2.17 |
| 27 | 3.98 | 0.0392 | 0.1872 | 0.3949 | 0.0041 | 0.832 |
| 28 | 3.99 | 0.0405 | 0.2045 | 0.4340 | 0.0042 | 0.763 |
| 29 | 4.22 | 0.0209 | 0.0870 | 0.1809 | 0.0047 | 1.74 |
| 30 | 4.39 | 0.0489 | 0.2263 | 0.4756 | 0.0045 | 0.690 |
| 31 | 4.39 | 0.0472 | 0.2206 | 0.4642 | 0.0045 | 0.707 |
| 32 | 4.87 | 0.0260 | 0.0977 | 0.2011 | 0.0065 | 1.53 |
| 33 | 4.89 | 0.0597 | 0.2630 | 0.5499 | 0.0063 | 0.591 |
| 34 | 4.90 | 0.0615 | 0.2652 | 0.5530 | 0.0064 | 0.586 |
| 35 | 5.03 | 0.0365 | 0.1490 | 0.3090 | 0.0045 | 1.04 |
| 36 | 5.03 | 0.0346 | 0.1423 | 0.2953 | 0.0046 | 1.08 |
| 37 | 5.41 | 0.0612 | 0.2354 | 0.4848 | 0.0075 | 0.655 |
| 38 | 5.41 | 0.0532 | 0.2126 | 0.4403 | 0.0075 | 0.723 |
| 39 | 5.49 | 0.0287 | 0.0967 | 0.1968 | 0.0110 | 1.48 |
| 40 | 5.67 | 0.0882 | 0.3404 | 0.7012 | 0.0106 | 0.453 |
| 41 | 5.68 | 0.0758 | 0.2927 | 0.6035 | 0.0106 | 0.525 |
| 42 | 6.03 | 0.0813 | 0.2950 | 0.6040 | 0.0135 | 0.516 |
| 43 | 6.04 | 0.0775 | 0.2846 | 0.5837 | 0.0129 | 0.535 |
| 44 | 6.19 | 0.0355 | 0.1045 | 0.2092 | 0.0139 | 1.35 |
| 45 | 6.30 | 0.0663 | 0.2363 | 0.4831 | 0.0143 | 0.635 |
| 46 | 6.31 | 0.0678 | 0.2425 | 0.4961 | 0.0144 | 0.619 |
| 47 | 6.59 | 0.0565 | 0.1941 | 0.3953 | 0.0180 | 0.750 |
| 48 | 6.59 | 0.0596 | 0.2044 | 0.4160 | 0.0174 | 0.718 |
| 49 | 6.82 | 0.0530 | 0.1800 | 0.3660 | 0.0182 | 0.803 |
| 50 | 6.82 | 0.0601 | 0.2041 | 0.4147 | 0.0172 | 0.719 |
| 51 | 6.86 | 0.0471 | 0.1286 | 0.2551 | 0.0140 | 1.12 |
| 52 | 7.00 | 0.0359 | 0.1246 | 0.2541 | 0.0289 | 1.04 |
| 53 | 7.01 | 0.0319 | 0.1083 | 0.2203 | 0.0173 | 1.27 |
| 54 | 7.13 | 0.0330 | 0.1136 | 0.2316 | 0.0178 | 1.21 |
| 55 | 7.13 | 0.0291 | 0.0967 | 0.1964 | 0.0191 | 1.37 |
| 56 | 7.20 | 0.0305 | 0.1037 | 0.2110 | 0.0169 | 1.32 |
| 57 | 7.21 | 0.0297 | 0.0945 | 0.1910 | 0.0165 | 1.43 |
| 58 | 7.22 | 0.0209 | 0.0700 | 0.1421 | 0.0157 | 1.86 |
| 59 | 7.22 | 0.0238 | 0.0850 | 0.1739 | 0.0157 | 1.58 |
| 60 | 7.49 | 0.1017 | 0.2548 | 0.4996 | 0.0165 | 0.587 |
| 61 | 7.53 | 0.0747 | 0.1911 | 0.3758 | 0.0150 | 0.772 |
| 62 | 8.14 | 0.1647 | 0.4026 | 0.7868 | 0.0248 | 0.372 |
| 63 | 8.67 | 0.1491 | 0.3596 | 0.7015 | 0.0223 | 0.417 |
| 64 | 9.14 | 0.1977 | 0.4637 | 0.9010 | 0.1166 | 0.274 |
| 65 | 9.54 | 0.2377 | 0.5485 | 1.0631 | 0.0675 | 0.258 |
| 66 | 9.85 | 0.2776 | 0.6298 | 1.2176 | 0.0140 | 0.247 |
| 67 | 10.08 | 0.3017 | 0.6790 | 1.3112 | 0.0075 | 0.232 |
| 68 | 10.22 | 0.2951 | 0.6614 | 1.2763 | 0.0036 | 0.239 |
| 69 | 10.27 | 0.2769 | 0.6179 | 1.1914 | 0.0000 | 0.258 |

Over the whole mesh at 300 K, with the branches numbered by frequency and the means weighted by heat capacity:

| Branch | Mean THz | Heat capacity (kJ/(m³ K)) | Mean speed (km/s) | Mean width (THz) | Particle conductivity (mW/(m K)) |
| --- | --- | --- | --- | --- | --- |
| 1 | 2.41 | 29.1 | 1.662 | 0.0798 | 86.9 |
| 2 | 2.83 | 28.9 | 1.963 | 0.0836 | 126.1 |
| 3 | 3.20 | 28.8 | 2.592 | 0.1383 | 121.3 |
| 4 | 3.45 | 28.7 | 2.606 | 0.1533 | 133.2 |
| 5 | 3.61 | 28.7 | 2.512 | 0.1881 | 76.8 |
| 6 | 3.72 | 28.6 | 2.441 | 0.2343 | 60.0 |
| 7 | 3.83 | 28.6 | 2.751 | 0.2457 | 67.7 |
| 8 | 3.91 | 28.5 | 2.768 | 0.2491 | 62.4 |
| 9 | 3.98 | 28.5 | 2.665 | 0.2325 | 69.5 |
| 10 | 4.06 | 28.5 | 2.462 | 0.2350 | 54.9 |
| 11 | 4.14 | 28.4 | 2.414 | 0.2323 | 49.9 |
| 12 | 4.20 | 28.4 | 2.507 | 0.2325 | 56.7 |
| 13 | 4.31 | 28.4 | 2.809 | 0.2534 | 61.3 |
| 14 | 4.37 | 28.3 | 2.162 | 0.2296 | 44.2 |
| 15 | 4.45 | 28.3 | 2.116 | 0.2328 | 42.9 |
| 16 | 4.55 | 28.2 | 2.498 | 0.2542 | 46.6 |
| 17 | 4.65 | 28.2 | 2.341 | 0.2511 | 46.5 |
| 18 | 4.72 | 28.1 | 2.238 | 0.2388 | 42.3 |
| 19 | 4.81 | 28.1 | 2.216 | 0.2253 | 43.7 |
| 20 | 4.89 | 28.1 | 2.466 | 0.2364 | 52.8 |
| 21 | 4.98 | 28.0 | 2.302 | 0.2224 | 51.5 |
| 22 | 5.06 | 28.0 | 2.218 | 0.2271 | 44.4 |
| 23 | 5.15 | 27.9 | 2.061 | 0.2169 | 39.5 |
| 24 | 5.26 | 27.8 | 2.376 | 0.2150 | 52.4 |
| 25 | 5.34 | 27.8 | 2.292 | 0.2180 | 43.6 |
| 26 | 5.43 | 27.7 | 2.272 | 0.2057 | 45.0 |
| 27 | 5.52 | 27.7 | 1.919 | 0.2177 | 34.2 |
| 28 | 5.62 | 27.6 | 2.369 | 0.2171 | 46.8 |
| 29 | 5.68 | 27.6 | 2.117 | 0.2190 | 39.5 |
| 30 | 5.81 | 27.5 | 2.265 | 0.2239 | 45.3 |
| 31 | 5.90 | 27.4 | 2.071 | 0.2404 | 35.4 |
| 32 | 5.99 | 27.4 | 2.048 | 0.2330 | 33.1 |
| 33 | 6.08 | 27.3 | 2.013 | 0.2260 | 31.8 |
| 34 | 6.20 | 27.2 | 2.053 | 0.2337 | 37.9 |
| 35 | 6.29 | 27.2 | 2.146 | 0.2453 | 37.4 |
| 36 | 6.39 | 27.1 | 2.098 | 0.2540 | 34.5 |
| 37 | 6.47 | 27.0 | 2.012 | 0.2595 | 30.9 |
| 38 | 6.59 | 26.9 | 2.174 | 0.2663 | 36.7 |
| 39 | 6.68 | 26.9 | 2.140 | 0.2739 | 33.6 |
| 40 | 6.82 | 26.8 | 2.024 | 0.2723 | 33.6 |
| 41 | 6.91 | 26.7 | 1.998 | 0.2669 | 30.1 |
| 42 | 7.00 | 26.6 | 1.882 | 0.2906 | 27.2 |
| 43 | 7.14 | 26.5 | 1.977 | 0.2678 | 30.1 |
| 44 | 7.23 | 26.5 | 1.703 | 0.2758 | 21.8 |
| 45 | 7.32 | 26.4 | 1.663 | 0.2922 | 19.1 |
| 46 | 7.48 | 26.3 | 1.639 | 0.2813 | 18.8 |
| 47 | 7.57 | 26.2 | 1.654 | 0.2973 | 18.0 |
| 48 | 7.75 | 26.0 | 1.352 | 0.2868 | 14.6 |
| 49 | 7.80 | 26.0 | 1.249 | 0.2928 | 11.9 |
| 50 | 8.03 | 25.8 | 1.520 | 0.3257 | 15.2 |
| 51 | 8.11 | 25.7 | 1.643 | 0.3400 | 17.6 |
| 52 | 8.24 | 25.6 | 1.548 | 0.3426 | 12.5 |
| 53 | 8.31 | 25.6 | 1.402 | 0.3500 | 12.1 |
| 54 | 8.43 | 25.5 | 1.460 | 0.3671 | 9.9 |
| 55 | 8.49 | 25.4 | 1.278 | 0.3749 | 8.7 |
| 56 | 8.60 | 25.3 | 1.447 | 0.3857 | 9.0 |
| 57 | 8.66 | 25.3 | 1.342 | 0.4179 | 8.0 |
| 58 | 8.76 | 25.2 | 1.451 | 0.4104 | 9.4 |
| 59 | 8.81 | 25.1 | 1.366 | 0.4163 | 8.7 |
| 60 | 8.90 | 25.0 | 1.278 | 0.4392 | 7.2 |
| 61 | 8.98 | 25.0 | 1.253 | 0.4376 | 7.1 |
| 62 | 9.11 | 24.9 | 1.080 | 0.4276 | 5.0 |
| 63 | 9.22 | 24.8 | 0.752 | 0.4816 | 2.2 |
| 64 | 9.35 | 24.6 | 0.689 | 0.4975 | 1.6 |
| 65 | 9.45 | 24.5 | 0.583 | 0.5468 | 1.1 |
| 66 | 9.53 | 24.5 | 0.789 | 0.5433 | 1.7 |
| 67 | 9.59 | 24.4 | 0.838 | 0.5670 | 1.9 |
| 68 | 9.66 | 24.3 | 0.775 | 0.5401 | 1.8 |
| 69 | 9.67 | 24.3 | 0.786 | 0.5494 | 1.8 |

The heat capacity comes to 1.86 MJ/(m³ K), and the last column to 2.47 W/(m K). The mean mode moves at 1.90 km/s and has a width of 0.29 THz, against a mean spacing between branches of 10.31/69 = 0.15 THz. Weighted by the particle conductivity, the median speed is 3.04 km/s, the median lifetime 0.75 ps and the median mean free path 2.5 nm.

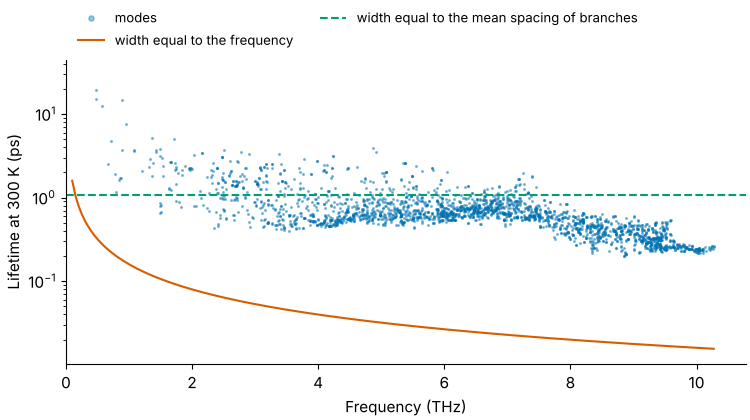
The lifetimes at 300 K of 2,500 modes of F1, picked at random from the mesh's distinct wave vectors. Modes below the dashed line overlap their neighbours, as do some above it where branches crowd. Below the solid line a mode would hardly oscillate, and none of those drawn lies there.

### The conductivity

Conductivities are in W/(m K). x, y and z are the Cartesian axes in which the conventional cell's unit vectors are a = (1.000, −0.002, 0.000), b = (0.002, 1.000, 0.000), c = (0.030, 0.030, 0.999).

| T (K) | xx | yy | zz | yz | xz | xy | Mean as particles | Mean between branches | Mean in total | Width ÷ frequency, capped at 100%, mean by heat capacity |
| --- | --- | --- | --- | --- | --- | --- | --- | --- | --- | --- |
| 50 | 16.932 | 16.932 | 0.210 | 0.008 | 0.004 | 0.021 | 11.173 | 0.185 | 11.358 | 0.4% |
| 100 | 10.043 | 10.043 | 0.807 | 0.005 | 0.002 | −0.004 | 6.311 | 0.653 | 6.964 | 1.3% |
| 150 | 7.584 | 7.584 | 1.230 | 0.003 | 0.002 | −0.005 | 4.535 | 0.932 | 5.466 | 2.2% |
| 200 | 6.191 | 6.191 | 1.466 | 0.002 | 0.001 | −0.004 | 3.549 | 1.066 | 4.616 | 2.9% |
| 300 | 4.596 | 4.596 | 1.651 | 0.001 | 0.001 | −0.003 | 2.467 | 1.147 | 3.614 | 4.5% |
| 400 | 3.695 | 3.695 | 1.674 | 0.001 | 0.001 | −0.003 | 1.886 | 1.135 | 3.021 | 6.0% |
| 500 | 3.112 | 3.112 | 1.634 | 0.001 | 0.000 | −0.002 | 1.525 | 1.095 | 2.619 | 7.5% |
| 600 | 2.701 | 2.702 | 1.572 | 0.001 | 0.000 | −0.001 | 1.279 | 1.046 | 2.325 | 9.0% |
| 750 | 2.270 | 2.270 | 1.466 | 0.000 | 0.000 | −0.001 | 1.029 | 0.973 | 2.002 | 11.2% |
| 900 | 1.969 | 1.969 | 1.364 | 0.000 | 0.000 | −0.001 | 0.861 | 0.906 | 1.767 | 13.5% |

At 300 K the principal values are 1.65, 4.59 and 4.60, and the terms between branches give 32% of the mean. From 300 to 600 K the mean goes as T to the power −0.64, where particles with a classical heat capacity would give −1. The value at 50 K hangs on few modes, and is the least sure.

With the heat capacity C, the mean conductivity gives the diffusivity κ/C, which sets how fast a change of temperature spreads, and the effusivity √(κC), which sets how much heat a surface takes up.

| T (K) | κ (W/(m K)) | C (MJ/(m³ K)) | Diffusivity (mm²/s) | Effusivity (W √s/(m² K)) |
| --- | --- | --- | --- | --- |
| 100 | 6.96 | 1.01 | 6.88 | 2650 |
| 300 | 3.61 | 1.86 | 1.95 | 2590 |
| 600 | 2.32 | 1.99 | 1.17 | 2150 |

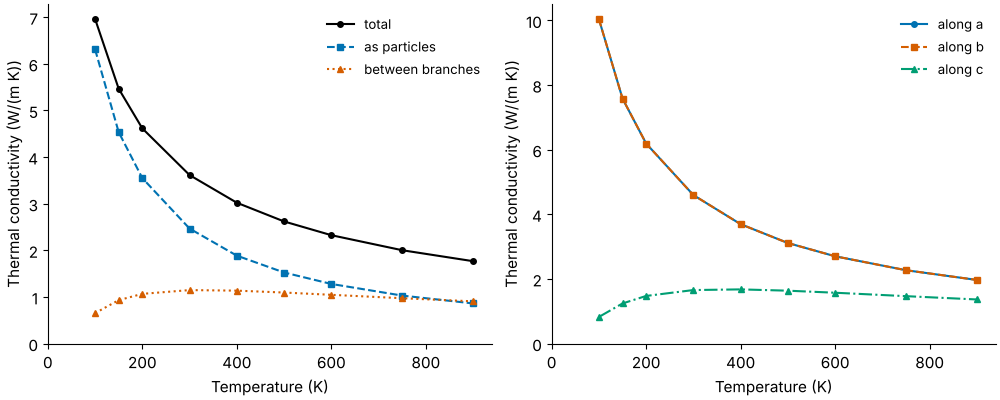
The lattice's thermal conductivity of F1, from the first run (on a mesh, with Lorentzian lines), as the mean over directions with its two parts (left), and in total along the conventional cell's axes (right).

### Which phonons carry it

| Frequency (THz) | Particle conductivity at 300 K (mW/(m K)) |
| --- | --- |
| 0.00 to 0.52 | 2.8 |
| 0.52 to 1.03 | 61.6 |
| 1.03 to 1.55 | 96.0 |
| 1.55 to 2.06 | 98.9 |
| 2.06 to 2.58 | 140.8 |
| 2.58 to 3.10 | 132.6 |
| 3.10 to 3.61 | 201.8 |
| 3.61 to 4.13 | 196.9 |
| 4.13 to 4.64 | 233.9 |
| 4.64 to 5.16 | 257.7 |
| 5.16 to 5.68 | 251.0 |
| 5.68 to 6.19 | 208.8 |
| 6.19 to 6.71 | 165.7 |
| 6.71 to 7.22 | 149.0 |
| 7.22 to 7.74 | 109.5 |
| 7.74 to 8.26 | 65.3 |
| 8.26 to 8.77 | 52.2 |
| 8.77 to 9.29 | 24.9 |
| 9.29 to 9.80 | 14.7 |
| 9.80 to 10.32 | 2.8 |

| Mean free path up to (nm) | Share of the particle conductivity |
| --- | --- |
| 0.48 | 1.2% |
| 0.96 | 6.0% |
| 1.9 | 31.1% |
| 3.9 | 72.3% |
| 7.7 | 88.8% |
| 15 | 96.0% |
| 31 | 98.6% |

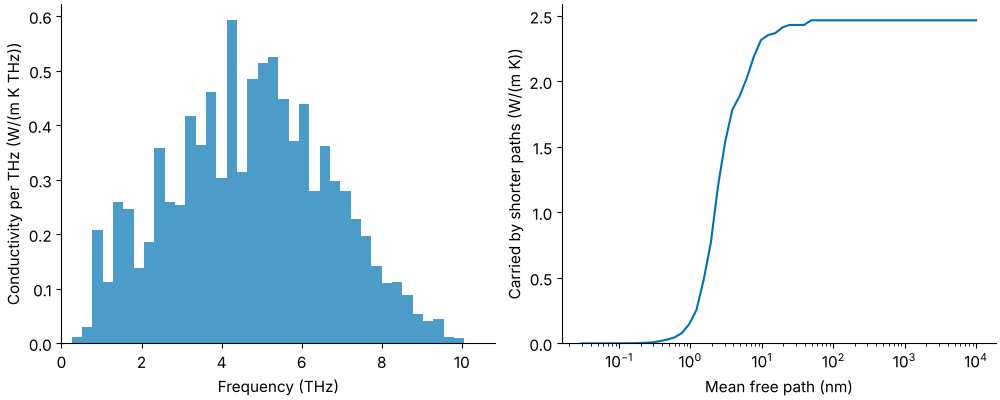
Which phonons of F1 carry the particle part of the conductivity at 300 K, by frequency (left) and accumulated over mean free path (right). Half of it comes from under 4.8 THz, and half from paths shorter than 2.5 nm.

Walls a distance L apart add a rate of about v/L to each mode. This is the mean conductivity with them, taking the terms between branches as unchanged, beside that of an isotopically pure crystal.

| T (K) | Large crystal | L = 10 nm | L = 30 nm | L = 100 nm | L = 1,000 nm | No isotopes |
| --- | --- | --- | --- | --- | --- | --- |
| 100 | 6.96 | 3.45 | 4.87 | 6.02 | 6.83 | 7.53 |
| 300 | 3.61 | 3.01 | 3.35 | 3.52 | 3.60 | 3.71 |
| 600 | 2.32 | 2.14 | 2.25 | 2.30 | 2.32 | 2.35 |

### Convergence

At 300 K, as means over directions in W/(m K):

| Run | Wave vectors | Range of the constants (Å) | As particles | Between branches | Total |
| --- | --- | --- | --- | --- | --- |
| Main | 324 | 6.39 | 2.467 | 1.147 | 3.614 |
| Coarser mesh | 196 | 6.39 | 2.479 | 1.149 | 3.628 |
| Coarser mesh and shorter range | 196 | 5.19 | 2.365 | 1.145 | 3.510 |

The conductivity of F1 by mesh, at 300 K in W/(m K):

| Run | Wave vectors | Of those, on the line through Γ along the cell's longest repeat | Along that repeat | Along a | Along b | Along c | Mean | Largest share of the particle part in one mode and its images |
| --- | --- | --- | --- | --- | --- | --- | --- | --- |
| Main | 324 | 2 | 1.65 | 4.60 | 4.60 | 1.66 | 3.61 | 0% |
| Second run | 432 | 6 | 2.22 | 4.49 | 4.49 | 2.22 | 3.73 | 4% |
| Third run | 1200 | 6 | 1.92 | 4.55 | 4.55 | 1.93 | 3.67 | 1% |

The bar below also uses the test against r²SCAN+rVV10 that was made for the thermal expansion, in which the potential's harmonic forces were 1.00 times DFT's, and its anharmonic ones 0.92 times.

The runs' differences give an error bar on the mean at 300 K. Where the finer mesh gives more, what a mesh misses is taken to go as its spacing. The particle part goes as the harmonic constants to the power 3.5, over the square of the cubic ones, and the coherence roughly as the root of the harmonic ones. Scaling each set to match DFT's forces gives the last two rows.

| Source | Arithmetic | Change (W/(m K)) |
| --- | --- | --- |
| Mesh | 3.628 − 3.614 | 0.014 |
| Range of the constants | 3.510 − 3.628 | −0.118 |
| The potential against DFT, in the particle part | 2.467 × (0.92²/1.00^3.5 − 1) | −0.379 |
| The potential against DFT, in the coherence | 1.147 × (1/√1.00 − 1) | 0.000 |

The root of the sum of their squares is 0.397 W/(m K).

A finite mesh misses the longest sound waves, and relaxation times treat collisions that keep the crystal momentum as if they resisted the flow. Both tend to make the value too low, and leaving out four-phonon scattering and defects makes it too high.

## The polymorph's values

At 300 K the mean is 3.6 ± 0.4 W/(m K). That bar is the mean's alone, and covers the mesh and the range of the third-order constants, and the potential's difference from DFT. It doesn't cover the harmonic supercell's size, four-phonon scattering, the shift of frequencies with temperature or defects, which may matter more.

At 300 K F1 conducts 4.60, 4.60 and 1.66 W/(m K) along its conventional axes a, b and c. Half of its particle part comes from mean free paths under 2.5 nm, and grains of 30 nm would bring the mean down to 3.35 W/(m K).



## Warnings and later runs

These are from the report's output for this calculation, and apply here too.

The mesh misses the longest sound waves, which its part of the bar doesn't cover.

Further known sources of error: the mesh of k-points or wave vectors.
